# Powder patterns and thermal motion: MnSnN6O18, polymorph S1

DFT here is VASP in r²SCAN+rVV10.

The nominal charges in MnSnN6O18 are Mn +4, Sn +2, N +5 and O -2.

The phonons here are calculated in the learned interatomic potential that was used for the structure search.

A powder pattern is how a laboratory would recognise the phase. The lines' places follow from the cell by Bragg's law, λ = 2d sin θ, and their strengths from the structure factor F = Σ f·exp(−2π² g·U·g)·exp(2πi g·r), summed over the atoms. Here g is the reciprocal vector of length 1/d, r an atom's place, U its tensor of mean square displacements, and f its scattering strength. For X-rays f starts at the atomic number and falls with sin θ/λ, and for neutrons it's a fixed length, which doesn't grow with the atomic number. Both come from standard tables for neutral, natural atoms. The wavelength is set to λ = 1.5406 Å (copper Kα₁) throughout.

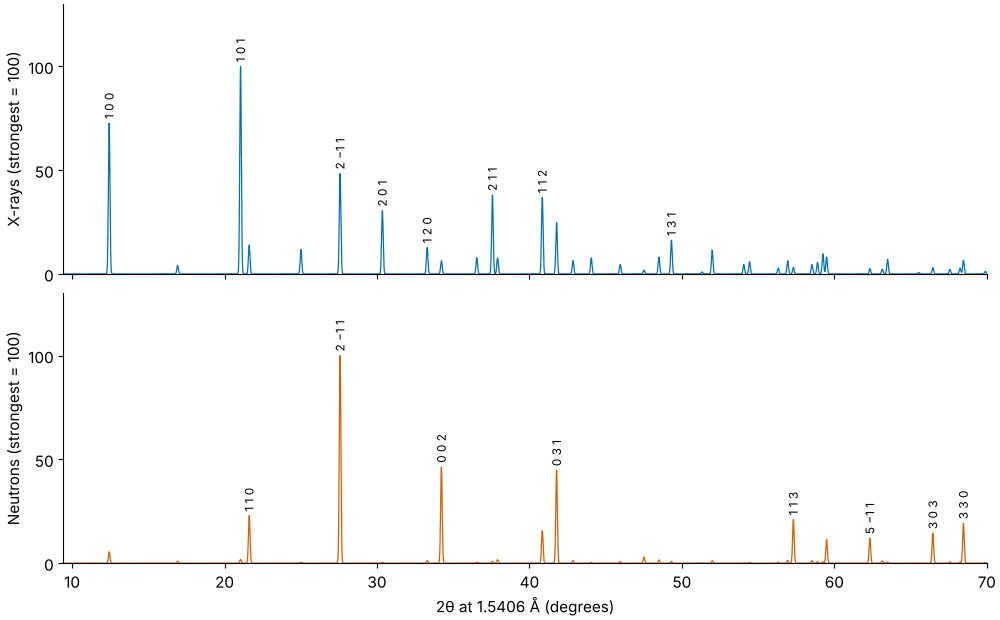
The calculated powder pattern of S1, for X-rays (top) and neutrons (bottom). Lines are given a full width of 0.12°, and some strong peaks are labelled, in the conventional cell of S1, by the reflection that adds the most at their top.

## Polymorph S1

DFT's static cell, in P3, has a = 8.185, b = 8.185 and c = 5.079 Å, with α = 90.0°, β = 90.0° and γ = 120.0°. The thermal strain comes from the learned potential's phonons in twelve strained cells. To first order it is the elastic compliance times Σ E·γ/V, where E is a mode's energy with its zero-point part, γ its Grüneisen tensor and V the volume. At 300 K that gives 0.37%, 0.37% and 3.08% along a, b and c. The cell then has a = 8.216, b = 8.216 and c = 5.236 Å, with α = 90.0°, β = 90.0° and γ = 120.0°, which is 3.9% larger in volume. The fractional coordinates are left as DFT's.

### Thermal motion

An atom of mass m has U = Σ E·e·e*/(m·ω²), averaged over the mesh's wave vectors and summed over the branches, where E is a mode's energy with its zero-point part and e the atom's part of its eigenvector. These come from the learned potential's harmonic phonons, on a mesh of 10×8×8. A finite mesh misses a little of the longest waves' motion. At 300 K the distinct sites have the following, in Å², with B = 8π²U for the mean.

| Element and Wyckoff letter | x | y | z | Least U | Middle | Greatest | Mean U | B |
| --- | --- | --- | --- | --- | --- | --- | --- | --- |
| N d | 0.3360 | 0.0008 | 0.8646 | 0.0094 | 0.0143 | 0.0186 | 0.0141 | 1.11 |
| N d | 0.9987 | 0.6617 | 0.3677 | 0.0097 | 0.0131 | 0.0180 | 0.0136 | 1.07 |
| O d | 0.4287 | 0.1685 | 0.8818 | 0.0114 | 0.0240 | 0.0527 | 0.0294 | 2.32 |
| O d | 0.1589 | 0.9068 | 0.8704 | 0.0114 | 0.0167 | 0.0265 | 0.0182 | 1.44 |
| O d | 0.5760 | 0.0830 | 0.3763 | 0.0129 | 0.0203 | 0.0429 | 0.0254 | 2.00 |
| O d | 0.8376 | 0.0785 | 0.3479 | 0.0102 | 0.0167 | 0.0352 | 0.0207 | 1.63 |
| O d | 0.1873 | 0.7612 | 0.3775 | 0.0103 | 0.0129 | 0.0223 | 0.0151 | 1.20 |
| O d | 0.4783 | 0.5751 | 0.8471 | 0.0098 | 0.0134 | 0.0261 | 0.0164 | 1.30 |
| Mn a | 0.0000 | 0.0000 | 0.1007 | 0.0106 | 0.0106 | 0.0167 | 0.0126 | 1.00 |
| Sn b | 0.3333 | 0.6667 | 0.6086 | 0.0085 | 0.0085 | 0.0111 | 0.0094 | 0.74 |

| T (K) | Mean U of N | Mean U of O | Mean U of Mn | Mean U of Sn |
| --- | --- | --- | --- | --- |
| 0 | 0.0032 | 0.0050 | 0.0024 | 0.0014 |
| 100 | 0.0057 | 0.0084 | 0.0048 | 0.0034 |
| 200 | 0.0097 | 0.0145 | 0.0086 | 0.0063 |
| 300 | 0.0138 | 0.0209 | 0.0126 | 0.0094 |
| 400 | 0.0181 | 0.0274 | 0.0167 | 0.0124 |
| 600 | 0.0266 | 0.0406 | 0.0249 | 0.0186 |
| 900 | 0.0396 | 0.0606 | 0.0372 | 0.0278 |

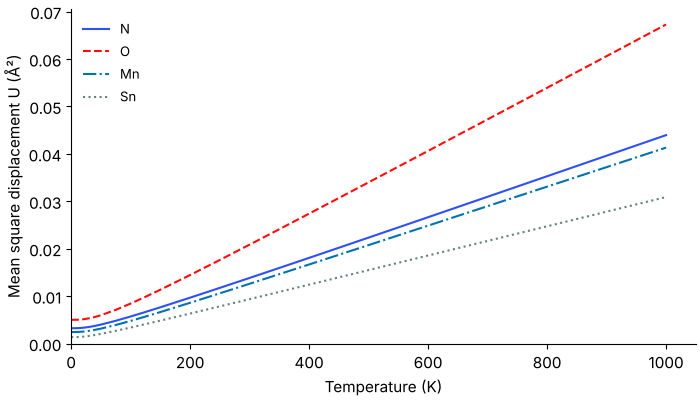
The harmonic mean square displacement along one direction in S1, averaged over directions and over each element's atoms. What remains at 0 K is zero-point motion.

### The strongest X-ray line, worked through

For 1 0 0, d = 7.1148 Å, so 2θ = 12.43° and sin θ/λ = 0.0703 per Å. Each element's sum is over its atoms in the calculated cell of 26, and holds their phases and thermal factors.

| Element | f (electrons) | Sum, real part | Imaginary part |
| --- | --- | --- | --- |
| N | 6.57 | −0.071 | −0.021 |
| O | 7.61 | −0.171 | 0.259 |
| Mn | 23.67 | 0.996 | 0.000 |
| Sn | 48.01 | −0.498 | 0.863 |

Adding f times each sum gives |F| = 43.3 electrons. The line's strength is |F|² times the number of equivalent reflections, 6, times the Lorentz and polarisation factor (1 + cos²2θ)/(sin²θ·cos θ) = 167.7. Neutrons have the same form without the factor 1 + cos²2θ.

### Lines

From 2θ = 3.1° to 70°, 79 distinct reflections reach 1% of the strongest for X-rays or for neutrons. Reflections that overlap are listed apart.

| h k l | d (Å) | 2θ (°) | Equivalents | X-ray F (electrons) | X-ray strength (strongest = 100) | Neutron F (fm) | Neutron strength (strongest = 100) |
| --- | --- | --- | --- | --- | --- | --- | --- |
| 1 0 0 | 7.1148 | 12.43 | 6 | 43.3 | 100.0 | 10.8 | 8.6 |
| 0 0 1 | 5.2359 | 16.92 | 2 | 24.5 | 5.7 | 10.7 | 1.5 |
| 0 1 1 | 4.2171 | 21.05 | 6 | 61.6 | 68.8 | 8.1 | 1.7 |
| 1 0 1 | 4.2171 | 21.05 | 6 | 61.6 | 68.9 | 6.3 | 1.0 |
| 1 1 0 | 4.1078 | 21.62 | 6 | 33.4 | 19.1 | 38.1 | 36.2 |
| 2 0 0 | 3.5574 | 25.01 | 6 | 35.8 | 16.2 | 6.4 | 0.8 |
| 1 1 1 | 3.2318 | 27.58 | 6 | 30.3 | 9.4 | 61.0 | 58.0 |
| 2 −1 1 | 3.2318 | 27.58 | 6 | 74.6 | 57.2 | 80.1 | 100.0 |
| 0 2 1 | 2.9425 | 30.35 | 6 | 49.6 | 20.6 | 4.9 | 0.3 |
| 2 0 1 | 2.9425 | 30.35 | 6 | 50.5 | 21.4 | 4.7 | 0.3 |
| 1 2 0 | 2.6892 | 33.29 | 6 | 37.2 | 9.5 | 10.5 | 1.2 |
| 2 1 0 | 2.6892 | 33.29 | 6 | 34.3 | 8.1 | 7.8 | 0.7 |
| 0 0 2 | 2.6179 | 34.22 | 2 | 63.9 | 8.8 | 145.4 | 73.2 |
| 0 1 2 | 2.4569 | 36.54 | 6 | 31.5 | 5.5 | 4.0 | 0.1 |
| 1 0 2 | 2.4569 | 36.54 | 6 | 30.8 | 5.3 | 8.4 | 0.6 |
| 1 2 1 | 2.3921 | 37.57 | 6 | 50.6 | 13.5 | 8.9 | 0.7 |
| 3 −2 1 | 2.3921 | 37.57 | 6 | 48.5 | 12.4 | 3.4 | 0.1 |
| 2 1 1 | 2.3921 | 37.57 | 6 | 53.8 | 15.2 | 8.5 | 0.6 |
| 3 −1 1 | 2.3921 | 37.57 | 6 | 46.1 | 11.2 | 1.5 | 0.0 |
| 3 0 0 | 2.3716 | 37.91 | 6 | 45.3 | 10.6 | 17.4 | 2.6 |
| 1 1 2 | 2.2077 | 40.84 | 6 | 76.3 | 25.5 | 40.2 | 12.2 |
| 2 −1 2 | 2.2077 | 40.84 | 6 | 76.0 | 25.3 | 40.7 | 12.5 |
| 0 3 1 | 2.1603 | 41.78 | 6 | 80.6 | 27.1 | 78.8 | 44.9 |
| 3 0 1 | 2.1603 | 41.78 | 6 | 41.0 | 7.0 | 59.6 | 25.8 |
| 0 2 2 | 2.1085 | 42.86 | 6 | 34.2 | 4.6 | 15.0 | 1.6 |
| 2 0 2 | 2.1085 | 42.86 | 6 | 33.2 | 4.3 | 6.7 | 0.3 |
| 2 2 0 | 2.0539 | 44.05 | 6 | 53.5 | 10.6 | 10.5 | 0.7 |
| 1 3 0 | 1.9733 | 45.95 | 6 | 25.7 | 2.2 | 4.3 | 0.1 |
| 3 1 0 | 1.9733 | 45.95 | 6 | 34.5 | 4.0 | 13.3 | 1.1 |
| 2 2 1 | 1.9120 | 47.52 | 6 | 14.8 | 0.7 | 26.8 | 4.2 |
| 4 −2 1 | 1.9120 | 47.52 | 6 | 23.9 | 1.8 | 8.0 | 0.4 |
| 1 2 2 | 1.8758 | 48.49 | 6 | 32.1 | 3.1 | 10.3 | 0.6 |
| 3 −2 2 | 1.8758 | 48.49 | 6 | 38.0 | 4.3 | 17.6 | 1.7 |
| 2 1 2 | 1.8758 | 48.49 | 6 | 24.7 | 1.8 | 1.1 | 0.0 |
| 3 −1 2 | 1.8758 | 48.49 | 6 | 26.1 | 2.0 | 3.4 | 0.1 |
| 1 3 1 | 1.8465 | 49.31 | 6 | 50.2 | 7.2 | 11.5 | 0.7 |
| 4 −3 1 | 1.8465 | 49.31 | 6 | 46.6 | 6.2 | 8.9 | 0.4 |
| 3 1 1 | 1.8465 | 49.31 | 6 | 37.9 | 4.1 | 4.6 | 0.1 |
| 4 −1 1 | 1.8465 | 49.31 | 6 | 41.1 | 4.8 | 2.5 | 0.0 |
| 4 0 0 | 1.7787 | 51.32 | 6 | 22.7 | 1.3 | 7.4 | 0.3 |
| 0 3 2 | 1.7576 | 51.99 | 6 | 57.0 | 8.2 | 12.1 | 0.7 |
| 3 0 2 | 1.7576 | 51.99 | 6 | 54.7 | 7.6 | 15.0 | 1.1 |
| 0 1 3 | 1.6950 | 54.06 | 6 | 35.5 | 2.9 | 4.3 | 0.1 |
| 1 0 3 | 1.6950 | 54.06 | 6 | 38.2 | 3.4 | 6.0 | 0.2 |
| 0 4 1 | 1.6842 | 54.44 | 6 | 46.2 | 4.9 | 10.5 | 0.5 |
| 4 0 1 | 1.6842 | 54.44 | 6 | 37.8 | 3.3 | 5.0 | 0.1 |
| 2 3 0 | 1.6323 | 56.32 | 6 | 29.6 | 1.8 | 8.6 | 0.3 |
| 3 2 0 | 1.6323 | 56.32 | 6 | 31.3 | 2.1 | 11.4 | 0.6 |
| 2 2 2 | 1.6159 | 56.94 | 6 | 46.6 | 4.5 | 16.7 | 1.2 |
| 4 −2 2 | 1.6159 | 56.94 | 6 | 45.4 | 4.3 | 14.2 | 0.9 |
| 1 1 3 | 1.6063 | 57.31 | 6 | 45.2 | 4.2 | 71.2 | 21.6 |
| 2 −1 3 | 1.6063 | 57.31 | 6 | 8.7 | 0.2 | 52.3 | 11.6 |
| 1 3 2 | 1.5758 | 58.53 | 6 | 31.6 | 1.9 | 17.8 | 1.3 |
| 4 −3 2 | 1.5758 | 58.53 | 6 | 24.7 | 1.2 | 4.9 | 0.1 |
| 3 1 2 | 1.5758 | 58.53 | 6 | 26.1 | 1.3 | 3.8 | 0.1 |
| 4 −1 2 | 1.5758 | 58.53 | 6 | 30.6 | 1.8 | 10.0 | 0.4 |
| 0 2 3 | 1.5669 | 58.89 | 6 | 46.6 | 4.1 | 11.5 | 0.5 |
| 2 0 3 | 1.5669 | 58.89 | 6 | 43.1 | 3.6 | 12.0 | 0.6 |
| 2 3 1 | 1.5583 | 59.25 | 6 | 40.9 | 3.2 | 5.8 | 0.1 |
| 3 2 1 | 1.5583 | 59.25 | 6 | 42.6 | 3.4 | 6.7 | 0.2 |
| 5 −3 1 | 1.5583 | 59.25 | 6 | 39.3 | 2.9 | 4.9 | 0.1 |
| 5 −2 1 | 1.5583 | 59.25 | 6 | 45.4 | 3.9 | 11.1 | 0.5 |
| 1 4 0 | 1.5526 | 59.49 | 6 | 75.6 | 10.7 | 35.6 | 5.1 |
| 4 1 0 | 1.5526 | 59.49 | 6 | 15.3 | 0.4 | 56.3 | 12.7 |
| 1 4 1 | 1.4885 | 62.33 | 6 | 0.1 | 0.0 | 40.6 | 6.2 |
| 4 1 1 | 1.4885 | 62.33 | 6 | 31.1 | 1.6 | 9.0 | 0.3 |
| 5 −1 1 | 1.4885 | 62.33 | 6 | 33.5 | 1.9 | 57.2 | 12.3 |
| 0 4 2 | 1.4713 | 63.14 | 6 | 32.3 | 1.7 | 13.7 | 0.7 |
| 4 0 2 | 1.4713 | 63.14 | 6 | 30.2 | 1.5 | 16.3 | 1.0 |
| 1 2 3 | 1.4640 | 63.49 | 6 | 37.4 | 2.3 | 5.6 | 0.1 |
| 3 −2 3 | 1.4640 | 63.49 | 6 | 35.4 | 2.0 | 3.2 | 0.0 |
| 2 1 3 | 1.4640 | 63.49 | 6 | 37.9 | 2.3 | 5.1 | 0.1 |
| 3 −1 3 | 1.4640 | 63.49 | 6 | 43.6 | 3.1 | 11.6 | 0.5 |
| 5 0 0 | 1.4230 | 65.55 | 6 | 25.7 | 1.0 | 6.7 | 0.2 |
| 0 3 3 | 1.4057 | 66.46 | 6 | 16.3 | 0.4 | 48.3 | 8.0 |
| 3 0 3 | 1.4057 | 66.46 | 6 | 51.0 | 3.8 | 65.7 | 14.8 |
| 0 5 1 | 1.3732 | 68.25 | 6 | 32.2 | 1.4 | 6.0 | 0.1 |
| 5 0 1 | 1.3732 | 68.25 | 6 | 41.2 | 2.4 | 15.3 | 0.8 |
| 3 3 0 | 1.3693 | 68.47 | 6 | 80.7 | 9.0 | 96.0 | 30.3 |

## Limits

As a test, six supercells were drawn from the harmonic phonons' own distribution of displacements, with zero-point motion. This is the rms force that the harmonic constants miss in them, as a share of the whole, at the first of 100, 300 and 600 K where it passes 40%. The test's supercell is smaller than the phonons', and has harmonic constants of its own. A large share need not shift an element's mean frequency much.

| T (K) | All atoms of S1 | N | O | Mn | Sn |
| --- | --- | --- | --- | --- | --- |
| 600 | 48% | 35% | 56% | 45% | 31% |

Texture, absorption, anomalous scattering and diffuse scattering are left out. The neutron pattern is the nuclei's alone, with no magnetic lines. In S1 48% of the rms force at 600 K isn't harmonic, so its values at that temperature and above are rough. No separate long-range electric term is added to the phonons, so the splitting of longitudinal from transverse optical modes is missing at Γ and rough near it. Fluorescence from Mn would raise the background at this wavelength (copper Kα₁).
